# Biaxial stretch: SrVPo3, polymorph S1

The nominal charges in SrVPo3 are Sr +2, V +4 and Po -2.

## Biaxial stretch of SrVPo3, polymorph S1

The elastic constants hold for small strains. These calculations go further, to see what it would cost to hold the crystal to a larger substrate.

### The set-up

The settings and the unstrained structure are those of the elastic constants: VASP with plane waves up to 600 eV and r²SCAN+rVV10 with a Hubbard U of 2.2 eV on V's d shell (fitted to HSE06's moment), in a cell of 20 atoms with a 6×6×3 k-mesh. In this calculation the cell at rest has no gap, so every cell's levels are filled by linear tetrahedra, whether or not its distortion opens one. There is no spin–orbit coupling. The spins are parallel, since no other order had been established for this structure in a cell of this size. Normal stresses first have the finite basis's offset taken off, which the strained cells put at 0.300 GPa, with tension positive, times the unstrained volume over the cell's own. The unstrained cell keeps a stress of 0.015 0.013 0.008 -0.009 -0.001 -0.001 GPa, with tension positive and in the order xx, yy, zz, yz, xz, xy. All pressures, stresses and energies here are counted from the unstrained cell's. A relaxation starts from a guess in the open learned potential PET-MAD, as far as that stays near the start, and DFT takes it to forces under 10 meV/Å, or 20 after eight points. One that doesn't get there may end by repeating its best geometry. For each point the listings have VASP's last cycle, its energy in eV and its stress, and then the largest force. The stress is in kbar, in the order xx, yy, zz, xy, yz, zx, and is positive in compression, so a tenth of the mean of the first three is a pressure in GPa. The unstrained cell's last point was:

```
DAV:  14    -0.856215802584E+03   -0.27067E-08   -0.42054E-08 23868   0.247E-03
   1 F= -.85621580E+03 E0= -.85621580E+03  d E =0.000000E+00  mag=     9.6001
  in kB      -3.15547    -3.13525    -3.08071     0.01134     0.08940     0.00776
```

### As a strained film

The (0 0 1) planes are the lattice's most widely spaced, with the normal (-0.02, -0.01, 1.00), and are the one orientation tried for a film. That plane is stretched equally in all directions, as a substrate would hold it, with a positive misfit for a stretch, while the atoms, the thickness and the tilt of the cell's third axis relax. The cell is bulk crystal, with no surface or interface.

At a misfit of +1.5% the points were:

```
point 1
DAV:  32    -0.856120269942E+03   -0.65438E-06   -0.34081E-06 33540   0.121E-02
   1 F= -.85612027E+03 E0= -.85612027E+03  d E =0.000000E+00  mag=     9.5641
  in kB     -15.15157   -19.11708   -10.96340     0.00291    -0.03024    -0.52151
  largest force 136.3 meV/Å
point 2
DAV:  19    -0.856148723861E+03   -0.58390E-06   -0.42360E-06 35340   0.185E-02
   1 F= -.85614872E+03 E0= -.85614872E+03  d E =0.000000E+00  mag=     9.3516
  in kB     -11.33923   -14.42258    -3.02499    -0.02617    -0.16727     1.08222
  largest force 56.3 meV/Å
point 3
DAV:  17    -0.856136136880E+03   -0.95795E-06   -0.37320E-06 33420   0.158E-02
   1 F= -.85613614E+03 E0= -.85613614E+03  d E =0.000000E+00  mag=     9.3368
  in kB      -9.66600   -13.91128    -1.55655     0.00996    -0.24980    -0.06864
  largest force 247.6 meV/Å
point 4
DAV:  17    -0.856151897348E+03   -0.87071E-06   -0.28516E-06 33516   0.130E-02
   1 F= -.85615190E+03 E0= -.85615190E+03  d E =0.000000E+00  mag=     9.3662
  in kB     -10.52865   -14.63735    -2.88407    -0.00032    -0.14806     0.05717
  largest force 35.1 meV/Å
point 5
DAV:  13    -0.856153165837E+03   -0.61101E-06   -0.24372E-06 31452   0.129E-02
   1 F= -.85615317E+03 E0= -.85615317E+03  d E =0.000000E+00  mag=     9.3494
  in kB     -10.37059   -14.48227    -3.04527     0.00764    -0.14495    -0.03084
  largest force 41.9 meV/Å
point 6
DAV:  32    -0.856153165767E+03    0.25655E-06   -0.30338E-06 32028   0.146E-02
   1 F= -.85615317E+03 E0= -.85615317E+03  d E =0.000000E+00  mag=     9.3494
  in kB     -10.32942   -14.44019    -2.99586     0.00722    -0.14830    -0.02364
  largest force 41.4 meV/Å
point 7
DAV:  11    -0.856150222538E+03    0.62176E-06   -0.20671E-06 32736   0.243E-02
   1 F= -.85615022E+03 E0= -.85615022E+03  d E =0.000000E+00  mag=     9.3208
  in kB     -10.33566   -14.40221    -3.19952    -0.00954    -0.03677    -0.10488
  largest force 133.2 meV/Å
point 8
DAV:  12    -0.856153632903E+03   -0.57711E-06   -0.10074E-06 30384   0.123E-02
   1 F= -.85615363E+03 E0= -.85615363E+03  d E =0.000000E+00  mag=     9.3388
  in kB     -10.32075   -14.45422    -3.09998    -0.00099    -0.17766    -0.03770
  largest force 22.0 meV/Å
point 9
DAV:  10    -0.856153872342E+03   -0.66751E-06   -0.21957E-06 35244   0.134E-02
   1 F= -.85615387E+03 E0= -.85615387E+03  d E =0.000000E+00  mag=     9.3281
  in kB     -10.34759   -14.44168    -3.19850     0.00133    -0.10916    -0.05969
  largest force 25.1 meV/Å
point 10
DAV:  11    -0.856153963315E+03   -0.70038E-07   -0.14323E-06 31500   0.126E-02
   1 F= -.85615396E+03 E0= -.85615396E+03  d E =0.000000E+00  mag=     9.3209
  in kB     -10.18587   -14.25770    -3.09472     0.01391    -0.05972    -0.10215
  largest force 27.5 meV/Å
point 11
DAV:  11    -0.856154319437E+03    0.39516E-06   -0.27983E-06 34140   0.181E-02
   1 F= -.85615432E+03 E0= -.85615432E+03  d E =0.000000E+00  mag=     9.2982
  in kB     -10.05754   -14.12289    -3.07835     0.00922    -0.02192    -0.13466
  largest force 22.7 meV/Å
point 12
DAV:  11    -0.856154495050E+03    0.22097E-07   -0.25312E-06 33480   0.181E-02
   1 F= -.85615450E+03 E0= -.85615450E+03  d E =0.000000E+00  mag=     9.2736
  in kB      -9.83626   -13.92383    -3.00913    -0.04822    -0.01790    -0.18241
  largest force 36.8 meV/Å
point 13
DAV:  11    -0.856154108372E+03   -0.62277E-06   -0.28829E-06 34260   0.200E-02
   1 F= -.85615411E+03 E0= -.85615411E+03  d E =0.000000E+00  mag=     9.2455
  in kB      -9.65083   -13.77231    -2.94236    -0.10220     0.00325    -0.20987
  largest force 34.4 meV/Å
point 14
DAV:  10    -0.856154278454E+03    0.35789E-06   -0.24517E-06 35820   0.215E-02
   1 F= -.85615428E+03 E0= -.85615428E+03  d E =0.000000E+00  mag=     9.2602
  in kB      -9.54590   -13.63659    -2.81493    -0.11924     0.00751    -0.13609
  largest force 21.9 meV/Å
point 15
DAV:  13    -0.856154115039E+03   -0.41194E-06   -0.13778E-06 29688   0.155E-02
   1 F= -.85615412E+03 E0= -.85615412E+03  d E =0.000000E+00  mag=     9.2941
  in kB     -10.23988   -14.23799    -3.42569    -0.07627    -0.09694    -0.09597
  largest force 36.9 meV/Å
point 16
DAV:  11    -0.856154497611E+03    0.18722E-06   -0.33460E-06 36420   0.195E-02
   1 F= -.85615450E+03 E0= -.85615450E+03  d E =0.000000E+00  mag=     9.2640
  in kB      -9.94548   -13.97223    -3.15342    -0.07686     0.01653    -0.15058
  largest force 18.8 meV/Å
```

The last point's cell, positions and forces are:

```
  volume of cell :      686.98
      direct lattice vectors                 reciprocal lattice vectors
     7.218008565 -0.003321975  0.199263150     0.139349948 -0.000071885 -0.029254581
     0.003878306  6.934279597  0.001434730     0.000575400  0.144214580 -0.018438757
     2.899253603  1.753600369 13.805864359    -0.002011329 -0.000013950  0.072857142

 POSITION                                       TOTAL-FORCE (eV/Angst)
 -----------------------------------------------------------------------------------
      5.35953      0.86551      0.17594         0.014624     -0.006538     -0.009805
      4.75699      7.82299     13.83147         0.012193      0.010840      0.008578
      8.31763      6.08589     13.93459        -0.000304     -0.000787     -0.000429
      1.80471      2.60332      0.07271        -0.012565     -0.004060      0.002021
      1.47719      6.07574      5.08459         0.001530      0.000829      0.000846
      5.11891      6.06638      8.72163        -0.002849     -0.001203      0.000795
      8.64550      2.60242      8.92108        -0.001474     -0.001305     -0.000547
      5.00356      2.61158      5.28395         0.002824      0.001554      0.000409
      3.45140      6.08476     11.97343        -0.004359     -0.003997     -0.003244
      3.11186      4.33620      1.94385         0.002738      0.004027      0.003573
      6.66950      2.60388      2.03366         0.003172      0.002001     -0.002109
      7.00789      4.35267     12.06316         0.002223     -0.001200     -0.003940
      6.73331      6.06966      1.98854        -0.000994      0.002028      0.000297
      7.04813      7.81895     12.03751        -0.002265      0.000541      0.001644
      3.38685      2.61956     12.01878        -0.004187      0.000002      0.001798
      3.07340      0.86961      1.96999        -0.009511     -0.003709     -0.001729
      8.73158      6.06927      8.64661         0.000290      0.001977     -0.000902
      5.02357      6.07804      5.35354        -0.000753     -0.001800     -0.000941
      1.39113      2.60867      5.35918        -0.000767     -0.000983      0.001209
      5.09877      2.60049      8.65143         0.000432      0.001784      0.002474
 -----------------------------------------------------------------------------------
    total drift:                               -0.001137      0.000531      0.000023
```

The stress that the unstrained cell keeps does work on any strain, which would favour one sign. So the strain energy is the energy less V₀ σ₀:ε, where ε is the whole strain of the relaxed cell. Together, the points are:

| misfit (%) | energy (meV/atom) | strain energy (meV/atom) | from the elastic tensor (meV/atom) | mean tension in the plane (GPa) | strain along the normal (%) | space group | cell's moment (μB) | largest atom's moment (μB) |
| --- | --- | --- | --- | --- | --- | --- | --- | --- |
| 0.0 | 0.00 | 0.00 | 0.00 | 0.000 | 0.00 | P1 | 9.60 | 2.48 |
| 1.5 | 3.07 | 2.95 | 3.15 | 0.885 | -1.72 | P1 | 9.26 | 2.47 |

The elastic tensor gives this plane a biaxial modulus M of 66.1 GPa, an energy of M e² per volume, and a strain along the normal of -1.15 e. The strain energies depart from that as the response stops being linear.

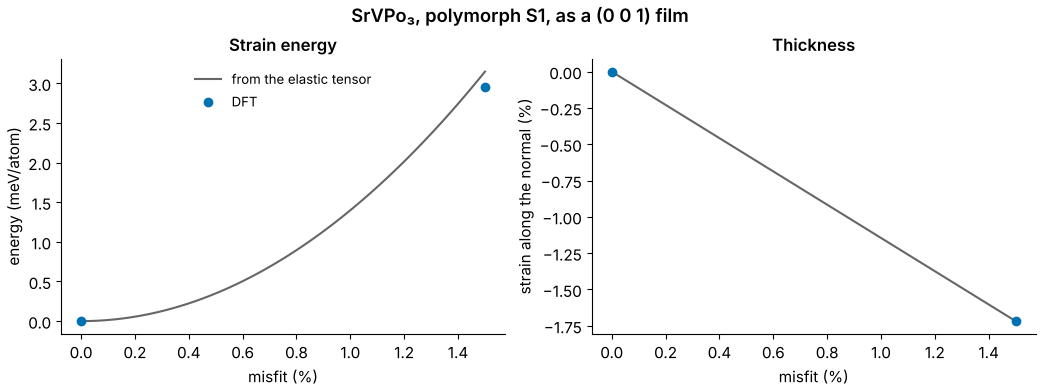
The strain energy of polymorph S1 when its (0 0 1) plane is stretched equally in all directions (left), and its strain along the normal (right). The grey lines are what the elastic tensor predicts.

### Runs that are left out

The relaxation at a misfit of +3% did not finish, and is left out. Its last point was:

```
DAV:  18    -0.856090968208E+03   -0.76337E-06   -0.36594E-06 35100   0.127E-02
   1 F= -.85609097E+03 E0= -.85609097E+03  d E =0.000000E+00  mag=     9.4216
  in kB      -5.20664    -7.39079    -5.69400    -0.00891    -0.21054     0.08955
```

The last point's cell, positions and forces are:

```
  volume of cell :      674.30
      direct lattice vectors                 reciprocal lattice vectors
     7.323709792 -0.007071063  0.471328326     0.138868291 -0.000053777 -0.036134983
     0.002211350  7.036526022 -0.001973610     0.001385202  0.142109709 -0.019391903
     3.463306898  1.782076540 13.306985044    -0.004918456  0.000022982  0.076425514

 POSITION                                       TOTAL-FORCE (eV/Angst)
 -----------------------------------------------------------------------------------
      8.90073      2.66200     13.64513         0.157170     -0.041794     -0.022893
      5.36861      7.93579     13.42718        -0.236408      0.002011      0.060989
      8.96167      6.17385     13.63959         0.025186      0.038303      0.020614
      1.81323      2.63305      0.11972         0.190936      0.006787     -0.001763
      1.43258      6.16333      4.65013        -0.000453     -0.004784     -0.021351
      6.00102      6.16334      8.75927        -0.015318     -0.003760      0.010048
      9.34540      2.65163      9.10861        -0.000560      0.003243      0.020020
      4.79273      2.64379      5.04503         0.021183      0.001053     -0.038557
      4.06416      6.18468     11.58082        -0.008123      0.001448      0.065662
      3.10280      4.37737      2.00706        -0.005831     -0.034302      0.004887
      6.73649      2.63164      2.19190        -0.044583      0.003107     -0.038905
      7.70931      4.43221     11.75185        -0.116003      0.002964     -0.026283
      6.73788      6.16593      2.21767         0.031702     -0.011961     -0.052450
      7.70868      7.91411     11.73803         0.086675     -0.002357     -0.004404
      4.06649      2.64284     11.55820        -0.026328      0.000327      0.025318
      3.09233      0.89907      2.01735        -0.067339      0.034146     -0.006096
      2.39060      6.17337      7.96260        -0.024999      0.000631      0.020873
      4.84305      6.15826      5.50739         0.057361      0.000796     -0.042212
      8.41536      2.64440      5.80615        -0.039178     -0.002375      0.027448
      5.87247      2.64676      8.33671         0.014908      0.006518     -0.000943
 -----------------------------------------------------------------------------------
    total drift:                               -0.000295     -0.000149     -0.001882
```

### How far to trust it

These runs follow this polymorph alone, in its own cell and symmetry, so they would miss most transitions.
